# Inelastic neutron scattering: LiLaYGe3Se9Cl, polymorph F3

The nominal charges in LiLaYGe3Se9Cl are Li +1, La +3, Y +3, Ge +4, Se -2 and Cl -1.

The phonons here are calculated in the learned interatomic potential that was used for the structure search.

A neutron that creates a phonon loses that phonon's energy, so the scattering at each momentum transfer Q maps the spectrum. For one mode of angular frequency ω and eigenvector e, the strength is |Σ b·exp(−Q·U·Q/2)·(Q·e)/√m|²·(n + 1)·ħ/(2ω). Σ runs over the primitive cell's N atoms, b is the natural element's coherent scattering length in pymatgen's table, U the atom's mean square displacement, m its mass and n the mode's occupation. The dynamical matrix is taken at Q with the atoms' positions in its phases, so e already holds the phase factor through which the atoms interfere. S(Q, E) is the sum of the strengths in an energy bin, averaged over the directions of Q, and divided by N and by the bin's width. Modes under 0.1 THz are left out.

Polymorph F3 is an ensemble of orderings, and the values are those of ordering F3-1 (P1, 64 atoms) alone. It stands for 93% of the weight at 300 K, which is its own and that of any other orderings that weren't calculated and are assigned to it. It is periodic, so disorder among the sites isn't included.

## Polymorph F3

The phonons are the learned potential's, from a supercell of 1152 atoms. In each of 40 shells of Q, 0.25 1/Å thick, 100 vectors were drawn at random. The table gives S(Q, E) in thousandths of fm² per meV and atom, averaged over ranges of Q in 1/Å. Empty rows are skipped. Below the optical modes the scattering comes from few of the vectors, and is the least sure. Warming fills the low modes, but its thermal factor also weakens every one-phonon line, so the warm spectrum can lie under the cold one at high energies.

| Energy (meV) | 20 K, Q 0 to 2 | 20 K, Q 2 to 4 | 20 K, Q 4 to 6 | 20 K, Q 6 to 8 | 20 K, Q 8 to 10 | 300 K, Q 2 to 10 |
| --- | --- | --- | --- | --- | --- | --- |
| 0.0 to 1.4 | 1.0 | 32.8 | 66.7 | 126.5 | 146.7 | 559.7 |
| 1.4 to 2.8 | 4.5 | 68.1 | 145.0 | 232.2 | 349.3 | 833.9 |
| 2.8 to 4.2 | 10.2 | 107.5 | 252.8 | 429.1 | 662.6 | 986.5 |
| 4.2 to 5.5 | 9.1 | 95.0 | 225.6 | 391.3 | 637.9 | 781.2 |
| 5.5 to 6.9 | 6.8 | 74.4 | 174.6 | 322.4 | 502.9 | 539.4 |
| 6.9 to 8.3 | 7.8 | 82.8 | 195.9 | 341.7 | 531.0 | 516.0 |
| 8.3 to 9.7 | 10.5 | 107.8 | 254.9 | 461.6 | 703.3 | 628.6 |
| 9.7 to 11.1 | 7.7 | 73.0 | 177.2 | 323.3 | 499.8 | 389.1 |
| 11.1 to 12.5 | 5.2 | 49.0 | 118.2 | 212.8 | 331.8 | 226.1 |
| 12.5 to 13.8 | 4.2 | 43.6 | 105.1 | 190.9 | 296.9 | 186.6 |
| 13.8 to 15.2 | 5.5 | 55.0 | 133.8 | 248.3 | 387.4 | 230.4 |
| 15.2 to 16.6 | 5.0 | 48.7 | 115.0 | 208.0 | 313.8 | 176.5 |
| 16.6 to 18.0 | 3.0 | 20.9 | 56.4 | 97.6 | 150.0 | 83.5 |
| 18.0 to 19.4 | 4.8 | 29.8 | 82.6 | 144.8 | 210.3 | 107.7 |
| 19.4 to 20.8 | 2.9 | 16.6 | 42.5 | 79.1 | 114.8 | 56.6 |
| 20.8 to 22.1 | 3.3 | 16.6 | 45.1 | 79.8 | 118.4 | 54.0 |
| 22.1 to 23.5 | 3.1 | 14.2 | 38.4 | 70.0 | 100.4 | 48.3 |
| 23.5 to 24.9 | 3.3 | 16.9 | 44.1 | 82.8 | 115.5 | 46.1 |
| 24.9 to 26.3 | 4.0 | 22.4 | 62.4 | 113.0 | 166.4 | 69.7 |
| 26.3 to 27.7 | 2.5 | 12.4 | 35.0 | 64.0 | 98.0 | 42.1 |
| 27.7 to 29.1 | 1.1 | 5.3 | 13.7 | 29.0 | 41.7 | 19.1 |
| 29.1 to 30.4 | 1.2 | 5.4 | 16.1 | 32.7 | 47.2 | 20.9 |
| 30.4 to 31.8 | 2.8 | 10.9 | 32.8 | 65.7 | 96.2 | 37.6 |
| 31.8 to 33.2 | 0.7 | 3.1 | 9.0 | 15.8 | 23.7 | 8.7 |
| 33.2 to 34.6 | 1.9 | 6.8 | 21.2 | 40.5 | 53.3 | 20.4 |
| 34.6 to 36.0 | 1.5 | 6.4 | 19.2 | 33.8 | 49.1 | 17.3 |
| 36.0 to 37.4 | 1.3 | 5.1 | 17.0 | 28.9 | 41.2 | 16.0 |
| 37.4 to 38.8 | 1.6 | 7.0 | 22.4 | 39.9 | 59.2 | 22.6 |
| 38.8 to 40.1 | 2.1 | 9.1 | 26.0 | 45.7 | 65.2 | 24.3 |
| 40.1 to 41.5 | 1.1 | 5.5 | 15.4 | 26.2 | 40.6 | 13.9 |
| 41.5 to 42.9 | 0.4 | 2.7 | 6.5 | 11.9 | 17.4 | 5.3 |
| 42.9 to 44.3 | 0.2 | 1.0 | 2.6 | 4.4 | 5.4 | 1.9 |
| 45.7 to 47.1 | 0.1 | 1.0 | 2.1 | 3.6 | 4.5 | 0.8 |
| 47.1 to 48.4 | 0.0 | 0.3 | 0.6 | 1.0 | 1.2 | 0.2 |
| 52.6 to 54.0 | 0.1 | 1.1 | 2.2 | 3.8 | 4.7 | 1.0 |

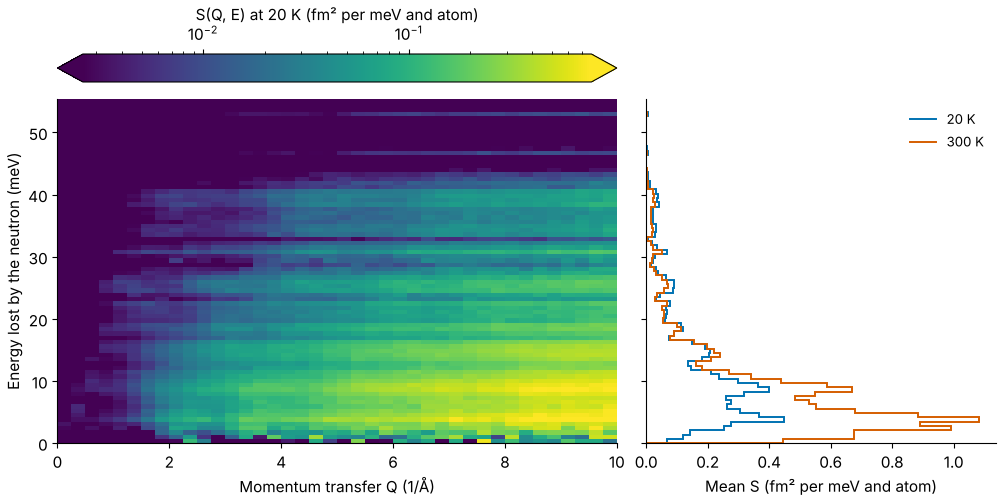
The coherent one-phonon scattering by a powder of F3 at 20 K (left, on a logarithmic scale), and its mean over Q from 2 to 10 1/Å at two temperatures (right). The speckle comes from sampling 100 vectors in each shell of Q.

These are the peaks of the mean spectrum at 20 K. A peak is a bin, 0.69 meV wide, that stands over three combined standard errors above the dip between it and any higher one. The search starts after the first bin that lies wholly above 0.1 THz, and at most the ten highest are listed.

| Energy (meV) | THz | S (fm² per meV and atom) | Standard error of S over ten batches of directions |
| --- | --- | --- | --- |
| 3.8 | 0.92 | 0.4492 | ±0.0101 |
| 8.7 | 2.09 | 0.3991 | ±0.0039 |
| 14.9 | 3.60 | 0.2083 | ±0.0031 |
| 18.3 | 4.43 | 0.1207 | ±0.0010 |
| 22.5 | 5.44 | 0.0789 | ±0.0008 |
| 26.0 | 6.27 | 0.0914 | ±0.0015 |
| 30.8 | 7.45 | 0.0668 | ±0.0014 |
| 34.3 | 8.28 | 0.0327 | ±0.0009 |
| 38.4 | 9.29 | 0.0408 | ±0.0009 |
| 52.9 | 12.80 | 0.0059 | ±0.0001 |

## Limits

As a test, six supercells were drawn from the harmonic phonons' own distribution of displacements, with zero-point motion. This is the rms force that the harmonic constants miss in them, as a share of the whole, at the first of 100, 300 and 600 K where it passes 40%. The test's supercell is smaller than the phonons', and has harmonic constants of its own. A large share need not shift an element's mean frequency much.

| T (K) | All atoms of F3 | Li | Cl | Ge | Se | Y | La |
| --- | --- | --- | --- | --- | --- | --- | --- |
| 300 | 25% | 64% | 47% | 20% | 23% | 26% | 26% |

The bars cover the sampling alone. Incoherent scattering, absorption, scattering by several phonons and the modes' widths are left out, as is which Q and E an instrument can reach. With the force constants interpolated between the supercell's own wave vectors, F3 has imaginary modes down to 0.20i THz, which are left out of any sum that meets them. At q = (1/2, 1/2, 0) in the conventional cell's reciprocal axes, interpolation gives 0.20i THz, and a supercell that holds that wave vector gives 0.42 THz. So that mode is an artefact of the interpolation. For Li in F3 64% of the rms force isn't harmonic at 300 K, so that element's motion is rough from there. No separate long-range electric term is added to the phonons, so the splitting of longitudinal from transverse optical modes is missing at Γ and rough near it.
